# The vibrations of Y12ZnSn4

Y12ZnSn4 is treated as an alloy, with no charges. These are the harmonic vibrations of its low states, in a learned interatomic potential.

## S1, at 0.0 meV/atom

Harmonic phonons, in a supercell of 34 atoms: the mean frequency is 3.57 THz and the highest 5.88 THz.
At Γ, in THz: 0.00 0.00 0.00 1.60 1.77 2.00 2.03 2.26 2.36 2.61 2.67 2.67 2.70 2.78 2.81 2.81 3.03 3.05 3.15 3.16 3.25 3.32 3.41 3.55 3.55 3.60 3.62 3.84 3.90 3.92 3.98 3.99 4.08 4.09 4.19 4.21 4.36 4.42 4.49 4.52 4.68 4.70 4.86 5.05 5.09 5.30 5.37 5.38 5.40 5.58 5.77
At the few wave vectors tested for instability, no mode lies below 0.3i THz.
The zero-point energy is 22.1 meV/atom. The vibrational free energy is -47.9 meV/atom at 300 K and -402.3 at 900 K, with entropies of 4.94 and 8.20 k per atom.

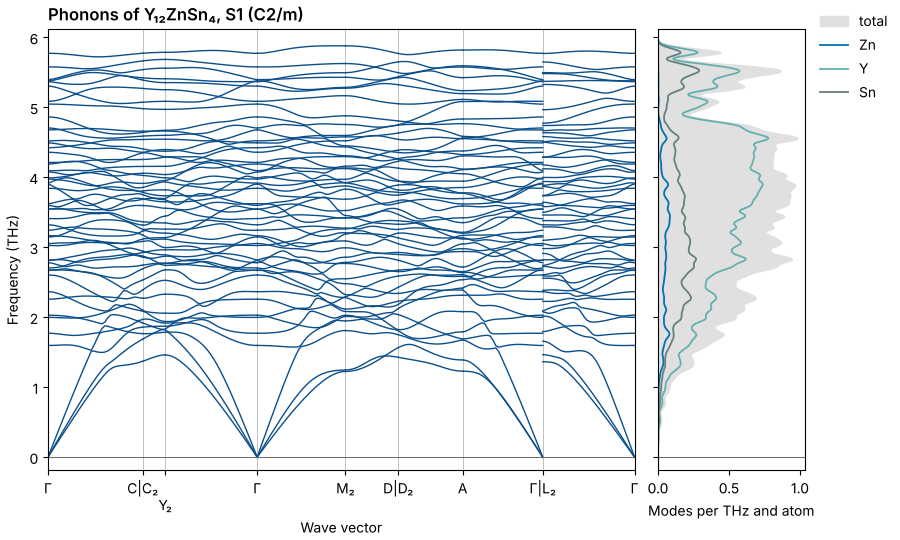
The phonon dispersion of S1, the lowest state, and its density of states by element, from finite displacements in a supercell of 272 atoms in the learned potential, with no splitting of longitudinal and transverse optical modes at Γ. No branch is imaginary. The top tenth of the frequency range, which ends near 5.9 THz, is 67% Y and 33% Sn by kinetic energy, and the lowest 15% of the modes are 62% Y and 27% Sn.

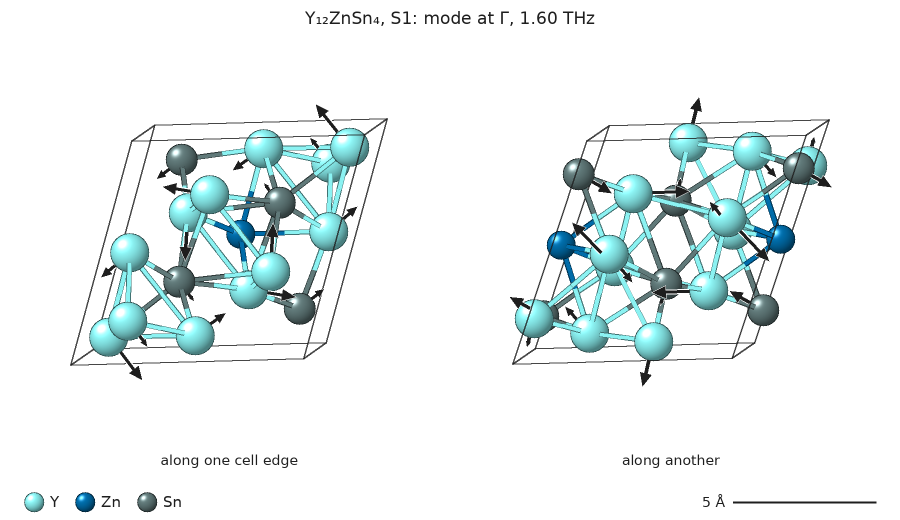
The lowest optical mode at Γ, in S1: 1.60 THz (53 cm⁻¹). By kinetic energy it is 87% Y and 13% Sn. The arrows give the atoms' displacements, much enlarged and seen along two edges of the cell. Those under 15% of the largest are left out.

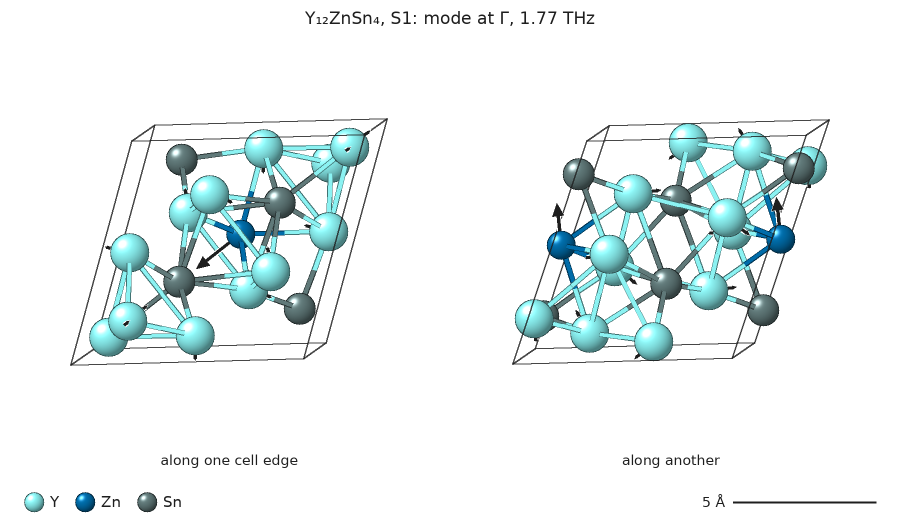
The mode at Γ in which Zn carries most of the motion, in S1: 1.77 THz (59 cm⁻¹). By kinetic energy it is 57% Zn and 41% Y. The arrows give the atoms' displacements, much enlarged and seen along two edges of the cell. Those under 15% of the largest are left out.

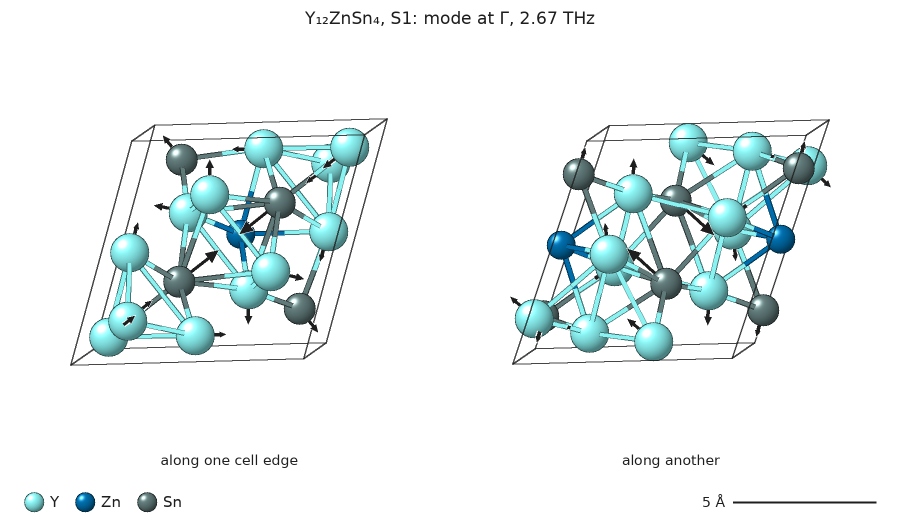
The mode at Γ in which Sn carries most of the motion, in S1: 2.67 THz (89 cm⁻¹). By kinetic energy it is 67% Sn and 33% Y. The arrows give the atoms' displacements, much enlarged and seen along two edges of the cell. Those under 15% of the largest are left out.

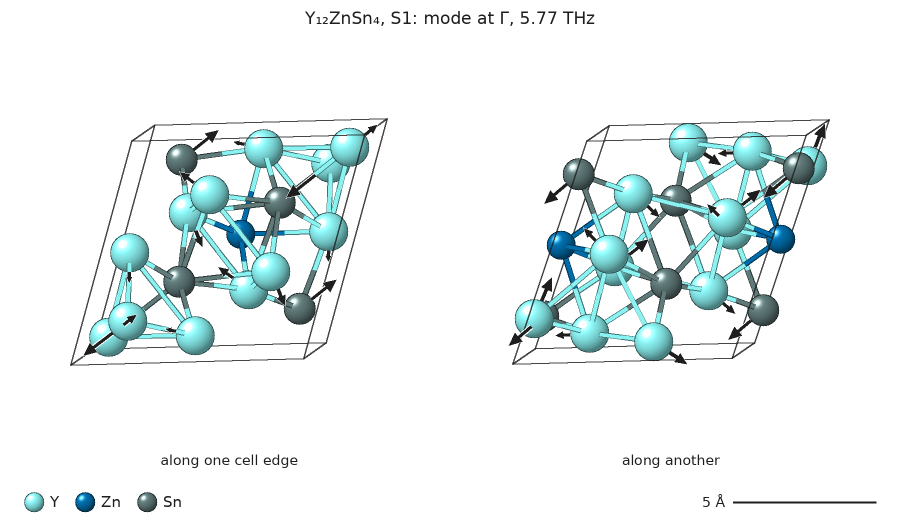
The highest mode at Γ, in S1: 5.77 THz (193 cm⁻¹). By kinetic energy it is 62% Y and 38% Sn. The arrows give the atoms' displacements, much enlarged and seen along two edges of the cell. Those under 15% of the largest are left out.

## S8, at +9.7 meV/atom

Harmonic phonons, in a supercell of 34 atoms: the mean frequency is 3.41 THz and the highest 5.77 THz.
This small supercell only interpolates most wave vectors, so imaginary modes in it are weak evidence of instability. They came out at q = (0, 0.5, 0.5), 0.63i THz (its cell is too large to follow).
The zero-point energy is 21.2 meV/atom. The vibrational free energy is -53.0 meV/atom at 300 K and -417.4 at 900 K, with entropies of 5.13 and 8.39 k per atom.

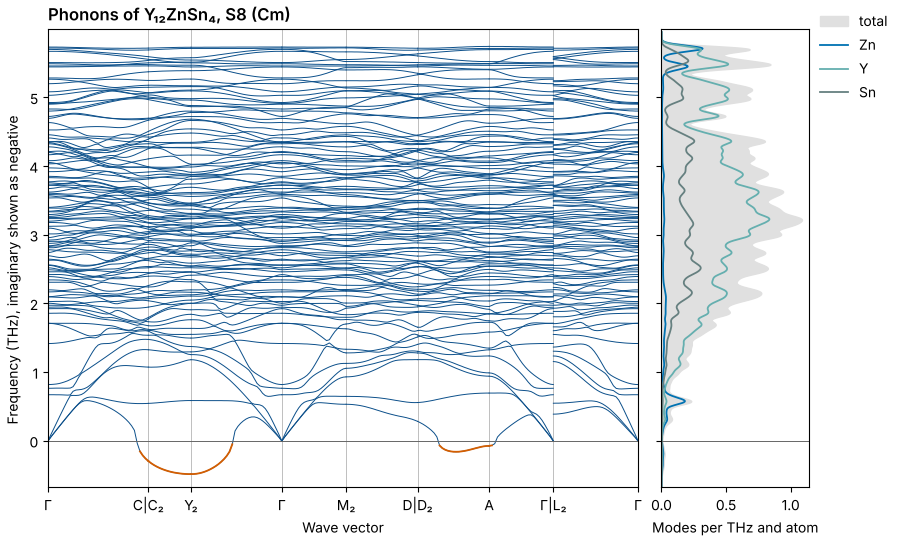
The phonon dispersion of S8, at +9.7 meV/atom, and its density of states by element, from finite displacements in a supercell of 272 atoms in the learned potential, with no splitting of longitudinal and transverse optical modes at Γ. Branches fall to 0.49i THz, and 0.1% of all modes lie below 0.3i THz, so it is dynamically unstable. The top tenth of the frequency range, which ends near 5.7 THz, is 60% Y, 20% Zn and 20% Sn by kinetic energy.

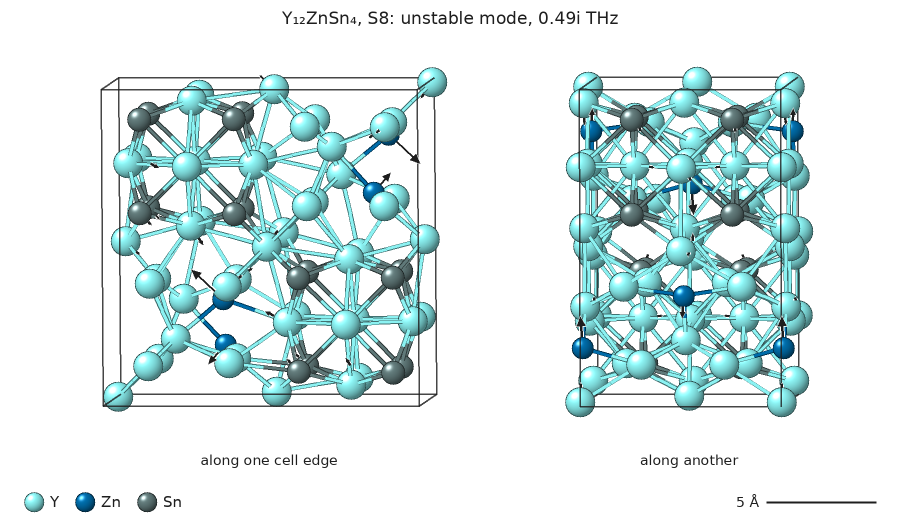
The softest mode of S8 among the wave vectors that the supercell holds, 0.49i THz at q = (0, 0.5, 0.5) in the primitive cell's axes, which is 55% Zn and 36% Y by kinetic energy. Moved along it and relaxed, the structure fell by 0.1 meV/atom. The arrows give the atoms' displacements, much enlarged and seen along two edges of the cell. Those under 15% of the largest are left out.

## S11, at +11.0 meV/atom

Harmonic phonons, in a supercell of 34 atoms: the mean frequency is 3.43 THz and the highest 5.93 THz.
At the few wave vectors tested for instability, no mode lies below 0.3i THz.
The zero-point energy is 21.3 meV/atom. The vibrational free energy is -51.4 meV/atom at 300 K and -412.8 at 900 K, with entropies of 5.07 and 8.33 k per atom.

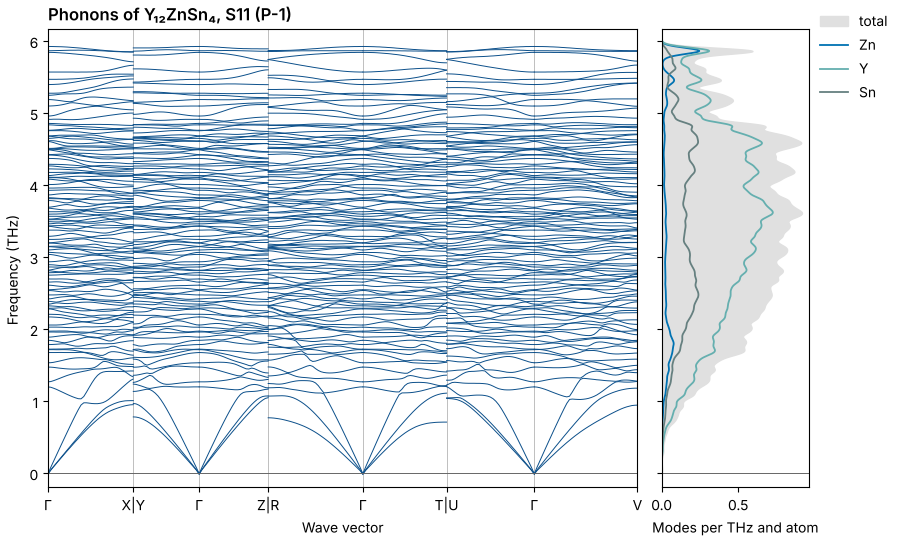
The phonon dispersion of S11, at +11.0 meV/atom, and its density of states by element, from finite displacements in a supercell of 272 atoms in the learned potential, with no splitting of longitudinal and transverse optical modes at Γ. No branch is imaginary. The top tenth of the frequency range, which ends near 5.9 THz, is 61% Y, 22% Zn and 17% Sn by kinetic energy, and the lowest 15% of the modes are 66% Y and 22% Sn.
